# Phonon polaritons: Sr3Sn2Mo7O28, polymorph F1

The nominal charges in Sr3Sn2Mo7O28 are Sr +2, Sn +4, Mo +6 and O -2.

## Ordering F1-1 (P1)

It stands for 83% of the polymorph at 300 K. Its modes are its own, so what follows isn't averaged with other orderings.

The modes are from r²SCAN+rVV10, and the response to a field from r²SCAN, in our DFT code.

Light and a polar vibration of the same frequency mix into a phonon polariton. Its wave vector is k = 2πν√ε(ν), where ε(ν) is ε∞ plus each mode's S/(ν₀² − ν²). The strengths S follow from the Born charges and the modes, and are printed in the log of the infrared spectrum.

With ε∞ of 4.517, 4.526 and 4.209 along x, y and z, and without damping, these give the following. A dash marks a negative permittivity, at which no wave travels. Only the diagonal is used, which is approximate in a crystal of this low symmetry.

| cm⁻¹ | ε xx | ε yy | ε zz | k/2π along x, y, z's fields (cm⁻¹) |
| --- | --- | --- | --- | --- |
| 15.4 | 15.26 | 16.98 | 12.18 | 60 63 54 |
| 30.4 | 15.51 | 17.84 | 12.62 | 120 128 108 |
| 45.4 | 16.06 | 20.81 | 13.88 | 182 207 169 |
| 60.4 | 15.15 | -9.74 | 6.18 | 235 – 150 |
| 75.4 | 17.83 | 14.26 | 13.97 | 318 285 282 |
| 90.4 | 13.13 | 19.98 | 9.35 | 328 404 276 |
| 105.4 | 16.75 | -33.48 | -60.14 | 431 – – |
| 120.4 | 17.76 | 23.02 | 11.16 | 507 578 402 |
| 135.4 | 18.74 | 12.23 | -5.27 | 586 474 – |
| 150.4 | 40.65 | -73.51 | -13.91 | 959 – – |
| 165.4 | 8.56 | 38.45 | -12.27 | 484 1026 – |
| 180.4 | 12.51 | 61.37 | 3.98 | 638 1413 360 |
| 195.4 | 35.95 | 39.48 | 10.25 | 1172 1228 626 |
| 210.4 | 35.53 | 11.42 | 4.41 | 1254 711 442 |
| 225.4 | 31.31 | 20.35 | 7.90 | 1261 1017 633 |
| 240.4 | 621.16 | 386.92 | 81.95 | 5991 4729 2176 |
| 255.4 | 7.63 | 9.83 | 5.65 | 706 801 607 |
| 270.4 | 7.42 | 5.82 | 8.13 | 736 653 771 |
| 285.4 | 95.12 | 16.04 | 7.53 | 2783 1143 783 |
| 300.4 | -2.51 | 43.99 | -1.49 | – 1992 – |
| 315.4 | 366.86 | 19.73 | 2.87 | 6041 1401 535 |
| 330.4 | -10.21 | -5.32 | 7.42 | – – 900 |
| 345.4 | 1116.13 | 1151.83 | 339.23 | 11539 11722 6362 |
| 360.4 | 2.06 | -2.07 | 10.95 | 517 – 1193 |
| 375.4 | 4.31 | 0.48 | 8.52 | 780 261 1096 |
| 390.4 | -5.04 | 0.66 | -3.72 | – 318 – |
| 405.4 | 2.23 | 4.93 | 5.70 | 606 900 968 |
| 420.4 | 4.77 | 7.47 | 8.47 | 918 1149 1224 |
| 435.4 | 4.21 | 9.57 | 5.81 | 894 1347 1050 |
| 450.4 | 7.03 | 12.53 | 4.92 | 1194 1594 999 |
| 465.4 | 0.55 | 11.53 | 7.32 | 345 1580 1259 |
| 480.4 | 12.52 | -1.55 | 7.06 | 1700 – 1277 |
| 495.4 | 0.47 | -0.46 | 9.73 | 339 – 1546 |
| 510.4 | -12.01 | 27.64 | 41.90 | – 2683 3304 |
| 525.4 | 0.16 | 2.22 | 7.60 | 207 782 1448 |
| 540.4 | 0.85 | 2.17 | 1.99 | 499 796 762 |
| 555.4 | 3.07 | 4.03 | 9.03 | 974 1115 1669 |
| 570.4 | 4.73 | 6.25 | 34.95 | 1241 1426 3372 |
| 585.4 | 4.83 | 4.94 | -1.74 | 1286 1302 – |
| 600.4 | 6.00 | 6.00 | 4.12 | 1470 1471 1218 |
| 615.4 | 3.58 | 4.24 | -5.61 | 1164 1267 – |
| 630.4 | 9.79 | 7.59 | 7.06 | 1973 1737 1675 |
| 645.4 | 4.13 | 10.31 | 13.96 | 1312 2073 2411 |
| 660.4 | 6.57 | 9.10 | 7.40 | 1693 1992 1797 |
| 675.4 | -31.66 | -17.93 | 2.80 | – – 1131 |
| 690.4 | 3.20 | -41.86 | -891.28 | 1235 – – |
| 705.4 | 9.24 | 12.83 | -1.29 | 2144 2527 – |
| 720.4 | 2.17 | 18.58 | -11.31 | 1061 3105 – |
| 735.4 | 1.16 | -227.32 | 0.93 | 792 – 707 |
| 750.4 | 8.88 | -77.19 | -18.26 | 2236 – – |
| 765.4 | 51.28 | -9.89 | 6.21 | 5481 – 1908 |
| 780.4 | 3.17 | -2.66 | -0.03 | 1389 – – |
| 795.4 | 35.60 | 4.13 | 2.49 | 4746 1616 1254 |
| 810.4 | -9.70 | 0.07 | 8.38 | – 217 2346 |
| 825.4 | -4.82 | 5.46 | 5.42 | – 1929 1921 |
| 840.4 | -2.46 | 11.54 | 23.31 | – 2855 4058 |
| 855.4 | -22.95 | -54.24 | -4.22 | – – – |
| 870.4 | -1.60 | -1.70 | 0.89 | – – 823 |
| 885.4 | 3.37 | 10.93 | 22.44 | 1625 2927 4195 |
| 900.4 | 0.54 | -16.57 | -0.66 | 663 – – |
| 915.4 | -7.90 | -1.76 | 2.84 | – – 1544 |
| 930.4 | -0.91 | 0.05 | -1.45 | – 202 – |
| 945.4 | 0.13 | -2.33 | -2.55 | 337 – – |
| 960.4 | 1.00 | 0.47 | -0.48 | 960 659 – |
| 975.4 | 1.59 | 1.11 | 0.96 | 1231 1027 954 |
| 990.4 | -8.47 | -2.21 | 0.30 | – – 545 |
| 1005.4 | 1.07 | 1.36 | 1.64 | 1041 1174 1289 |
| 1020.4 | 1.55 | 1.68 | 1.90 | 1271 1324 1406 |
| 1035.4 | 1.82 | 1.91 | 2.09 | 1399 1429 1496 |
| 1050.4 | 2.03 | 2.08 | 2.24 | 1496 1517 1571 |
| 1065.4 | 2.19 | 2.24 | 2.37 | 1578 1593 1639 |
| 1080.4 | 2.33 | 2.37 | 2.48 | 1650 1663 1700 |
| 1095.4 | 2.46 | 2.49 | 2.57 | 1716 1727 1757 |
| 1110.4 | 2.56 | 2.59 | 2.66 | 1778 1787 1810 |
| 1125.4 | 2.66 | 2.68 | 2.73 | 1836 1844 1861 |
| 1140.4 | 2.75 | 2.77 | 2.80 | 1891 1898 1910 |
| 1155.4 | 2.83 | 2.85 | 2.87 | 1943 1950 1957 |
| 1170.4 | 2.90 | 2.92 | 2.93 | 1994 2000 2002 |
| 1185.4 | 2.97 | 2.99 | 2.98 | 2043 2049 2046 |
| 1200.4 | 3.03 | 3.05 | 3.03 | 2090 2096 2089 |
| 1215.4 | 3.09 | 3.11 | 3.08 | 2136 2142 2131 |
| 1230.4 | 3.14 | 3.16 | 3.12 | 2182 2187 2173 |
| 1245.4 | 3.19 | 3.21 | 3.16 | 2226 2231 2213 |

Where some of the whole tensor's principal values are negative and others positive the crystal is hyperbolic, and guides light on cones. These are the ranges over which the number of negative values stays the same, leaving out those narrower than 3 cm⁻¹:

| From (cm⁻¹) | To (cm⁻¹) | Signs |
| --- | --- | --- |
| 58 | 63 | one principal value negative |
| 133 | 137 | one principal value negative |
| 158 | 162 | one principal value negative |
| 171 | 177 | one principal value negative |
| 181 | 184 | one principal value negative |
| 186 | 190 | one principal value negative |
| 214 | 218 | one principal value negative |
| 221 | 226 | one principal value negative |
| 243 | 250 | one principal value negative |
| 252 | 257 | one principal value negative |
| 286 | 290 | one principal value negative |
| 292 | 298 | one principal value negative |
| 316 | 324 | one principal value negative |
| 328 | 335 | one principal value negative |
| 338 | 343 | one principal value negative |
| 347 | 353 | one principal value negative |
| 353 | 357 | two negative |
| 357 | 364 | one principal value negative |
| 368 | 371 | one principal value negative |
| 388 | 392 | one principal value negative |
| 393 | 399 | one principal value negative |
| 438 | 445 | one principal value negative |
| 470 | 474 | one principal value negative |
| 476 | 482 | one principal value negative |
| 488 | 495 | two negative |
| 507 | 511 | one principal value negative |
| 511 | 519 | two negative |
| 519 | 529 | one principal value negative |
| 535 | 548 | one principal value negative |
| 574 | 589 | one principal value negative |
| 614 | 618 | one principal value negative |
| 640 | 646 | one principal value negative |
| 650 | 656 | one principal value negative |
| 675 | 682 | one principal value negative |
| 690 | 708 | one principal value negative |
| 716 | 734 | one principal value negative |
| 735 | 748 | one principal value negative |
| 748 | 752 | two negative |
| 752 | 761 | one principal value negative |
| 762 | 767 | one principal value negative |
| 767 | 790 | two negative |
| 790 | 799 | one principal value negative |
| 800 | 814 | one principal value negative |
| 814 | 823 | two negative |
| 824 | 833 | one principal value negative |
| 834 | 837 | two negative |
| 837 | 841 | one principal value negative |
| 841 | 847 | two negative |
| 847 | 854 | two negative |
| 855 | 876 | two negative |
| 876 | 882 | one principal value negative |
| 883 | 886 | one principal value negative |
| 889 | 895 | one principal value negative |
| 898 | 912 | one principal value negative |
| 912 | 923 | two negative |
| 927 | 937 | two negative |
| 937 | 943 | one principal value negative |
| 946 | 953 | one principal value negative |
| 953 | 965 | one principal value negative |
| 990 | 997 | one principal value negative |

A flat face binds a surface polariton near where ε rises through −1, and a small sphere resonates where it rises through −2. Taking each axis as if it were isotropic, and leaving out crossings that lie within 1 cm⁻¹ of a mode with strength along that axis:

| Axis | ε = −1 (cm⁻¹) | ε = −2 (cm⁻¹) |
| --- | --- | --- |
| x | 112, 144, 162, 189, 198, 268, 280, 290, 301, 306, 318, 333, 339, 351, 354, 404, 476, 494, 522, 537, 643, 651, 679, 719, 777, 812, 830, 844, 849, 874, 887, 899, 930, 993 | 112, 144, 162, 189, 198, 268, 280, 290, 301, 306, 317, 333, 339, 351, 403, 475, 494, 520, 537, 642, 651, 679, 719, 777, 812, 829, 843, 848, 868, 922, 928, 992 |
| y | 62, 132, 175, 184, 199, 208, 216, 223, 246, 251, 266, 280, 318, 333, 337, 348, 362, 374, 389, 441, 454, 481, 495, 517, 536, 651, 677, 741, 785, 808, 838, 843, 872, 887, 920, 947, 991 | 61, 132, 175, 183, 199, 208, 216, 223, 246, 251, 280, 318, 332, 337, 348, 360, 374, 389, 440, 454, 480, 493, 515, 536, 677, 741, 782, 807, 837, 843, 870, 887, 914, 946 |
| z | 59, 96, 112, 115, 136, 166, 173, 202, 251, 280, 301, 337, 369, 391, 397, 428, 440, 508, 515, 538, 586, 616, 653, 706, 731, 759, 777, 818, 838, 852, 860, 889, 900, 931, 946, 959 | 59, 96, 112, 115, 136, 166, 173, 202, 251, 280, 300, 369, 391, 397, 428, 440, 508, 515, 538, 585, 616, 653, 705, 729, 758, 774, 817, 838, 851, 857, 889, 900, 930, 946, 957 |

With a break of under 0.5 cm⁻¹ taken as none, the widest band in which ε is under −1 is 854.4–873.6 cm⁻¹ along x, 760.9–785.3 cm⁻¹ along y and 715.5–731.1 cm⁻¹ along z. Such a band can end within 1 cm⁻¹ of a mode, and so at a crossing that the table leaves out.

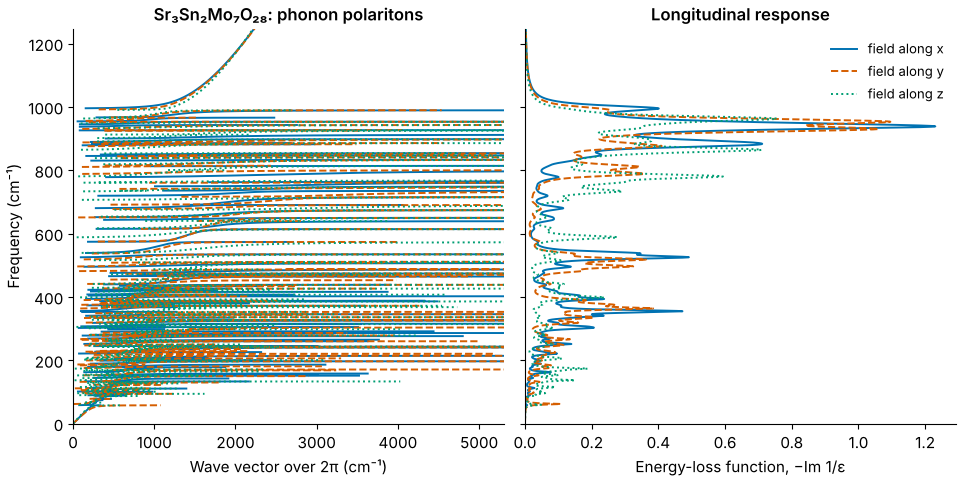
Left: the dispersion of light in ordering F1-1 (P1), without damping, for a field along each Cartesian axis. No wave travels where a curve is missing. Right: the energy-loss function with the assumed widths, which peaks at the longitudinal frequencies.

The widest ranges over which it is hyperbolic without a break, on a grid with steps of 0.21 cm⁻¹, are 735–799, 898–953 and 800–847 cm⁻¹.

## Ordering F1-2 (P1)

It stands for 17% of the polymorph at 300 K. Its modes are its own, so what follows isn't averaged with other orderings.

The modes are from r²SCAN+rVV10, and the response to a field from r²SCAN, in our DFT code.

Light and a polar vibration of the same frequency mix into a phonon polariton. Its wave vector is k = 2πν√ε(ν), where ε(ν) is ε∞ plus each mode's S/(ν₀² − ν²). The strengths S follow from the Born charges and the modes, and are printed in the log of the infrared spectrum.

With ε∞ of 4.719, 4.589 and 4.370 along x, y and z, and without damping, these give the following. A dash marks a negative permittivity, at which no wave travels. Only the diagonal is used, which is approximate in a crystal of this low symmetry.

| cm⁻¹ | ε xx | ε yy | ε zz | k/2π along x, y, z's fields (cm⁻¹) |
| --- | --- | --- | --- | --- |
| 15.4 | 18.95 | 15.19 | 12.46 | 67 60 54 |
| 30.4 | 19.33 | 15.55 | 12.69 | 134 120 108 |
| 45.4 | 20.18 | 16.45 | 13.16 | 204 184 165 |
| 60.4 | 20.29 | 14.88 | 14.05 | 272 233 226 |
| 75.4 | 16.00 | 12.78 | 15.92 | 302 270 301 |
| 90.4 | 20.34 | 18.67 | 15.15 | 408 391 352 |
| 105.4 | 24.28 | 17.19 | 15.61 | 519 437 416 |
| 120.4 | 14.27 | -4.15 | 18.38 | 455 – 516 |
| 135.4 | 11.92 | 16.11 | 14.48 | 467 543 515 |
| 150.4 | 14.21 | 12.22 | 29.18 | 567 526 812 |
| 165.4 | -12.75 | -36.86 | 10.61 | – – 539 |
| 180.4 | 26.29 | 171.44 | 43.69 | 925 2362 1192 |
| 195.4 | 17.25 | 28.91 | 8.39 | 812 1051 566 |
| 210.4 | 24.14 | 12.78 | 7.40 | 1034 752 572 |
| 225.4 | 28.32 | 11.78 | 3.79 | 1200 774 439 |
| 240.4 | 52.82 | 12.01 | 6.39 | 1747 833 608 |
| 255.4 | 224.27 | 34.86 | 10.95 | 3825 1508 845 |
| 270.4 | 14.57 | 21.16 | 7.73 | 1032 1244 752 |
| 285.4 | 25.64 | 130.22 | 15.51 | 1445 3257 1124 |
| 300.4 | -43.95 | -0.99 | -2.61 | – – – |
| 315.4 | -3.70 | 9.25 | 10.12 | – 959 1003 |
| 330.4 | -4.59 | -897.93 | -4.01 | – – – |
| 345.4 | -2.83 | -3.17 | 4.43 | – – 727 |
| 360.4 | 3.05 | -0.95 | 10.22 | 630 – 1152 |
| 375.4 | -0.53 | -14.42 | -4.87 | – – – |
| 390.4 | 3.79 | 3.12 | -0.58 | 760 689 – |
| 405.4 | 3.98 | 7.64 | -3.88 | 809 1121 – |
| 420.4 | 8.00 | -2.70 | 4.28 | 1189 – 869 |
| 435.4 | 12.08 | 2.80 | 10.49 | 1513 729 1410 |
| 450.4 | 2.81 | -0.08 | 7.88 | 755 – 1264 |
| 465.4 | 10.56 | 4.82 | 3.80 | 1513 1022 908 |
| 480.4 | 41.67 | 6.03 | -0.27 | 3101 1179 – |
| 495.4 | -3.96 | 5.05 | 6.97 | – 1114 1308 |
| 510.4 | -17.40 | -0.71 | 9.33 | – – 1559 |
| 525.4 | -2.98 | 8.50 | 23.07 | – 1532 2523 |
| 540.4 | 1.68 | 10.89 | -10.23 | 701 1783 – |
| 555.4 | 3.21 | 0.41 | -0.01 | 995 355 – |
| 570.4 | 5.11 | 3.31 | 3.34 | 1289 1038 1043 |
| 585.4 | 8.57 | 5.28 | 6.38 | 1714 1346 1478 |
| 600.4 | 6.05 | 4.69 | 7.23 | 1477 1300 1614 |
| 615.4 | 9.51 | 6.52 | 16.52 | 1898 1572 2501 |
| 630.4 | 12.40 | 3.82 | -11.88 | 2220 1232 – |
| 645.4 | 27.79 | 6.11 | 1.10 | 3402 1595 678 |
| 660.4 | -50.98 | 7.08 | 1.93 | – 1757 919 |
| 675.4 | -12.17 | -0.60 | -32.04 | – – – |
| 690.4 | -1.39 | 9.79 | 5.04 | – 2160 1549 |
| 705.4 | 2.41 | 15.16 | 8.37 | 1096 2746 2041 |
| 720.4 | 5.66 | 9.15 | 20.23 | 1714 2180 3240 |
| 735.4 | 7.22 | 20.05 | -1.79 | 1977 3293 – |
| 750.4 | 99.04 | 5.59 | 85.01 | 7468 1774 6919 |
| 765.4 | -2.35 | -7.31 | -4.91 | – – – |
| 780.4 | 3.96 | 3.70 | 0.89 | 1553 1502 736 |
| 795.4 | -57.70 | 11.41 | 6.57 | – 2686 2039 |
| 810.4 | -1.28 | -12.17 | -4.45 | – – – |
| 825.4 | -3.52 | -2.45 | -10.90 | – – – |
| 840.4 | 5.84 | 1.59 | -0.04 | 2030 1060 – |
| 855.4 | 15.88 | 31.10 | 3.40 | 3409 4770 1576 |
| 870.4 | -3.45 | 12.90 | 4.79 | – 3127 1905 |
| 885.4 | 0.63 | -4.31 | 1.18 | 701 – 960 |
| 900.4 | -2.32 | -4.73 | -0.91 | – – – |
| 915.4 | -0.37 | -1.37 | 1.70 | – – 1193 |
| 930.4 | 0.46 | -0.07 | 10.40 | 629 – 3000 |
| 945.4 | 0.89 | 0.45 | -0.13 | 894 634 – |
| 960.4 | 0.47 | 0.56 | -2.29 | 658 719 – |
| 975.4 | 1.43 | 0.83 | 1.15 | 1167 888 1044 |
| 990.4 | 1.73 | 1.79 | 1.68 | 1302 1325 1285 |
| 1005.4 | 2.03 | 2.97 | 2.00 | 1432 1733 1420 |
| 1020.4 | 1.73 | -1.18 | 2.02 | 1343 – 1451 |
| 1035.4 | 2.13 | 1.30 | 2.28 | 1512 1181 1562 |
| 1050.4 | 2.30 | 1.79 | 2.42 | 1594 1405 1635 |
| 1065.4 | 2.44 | 2.06 | 2.54 | 1663 1530 1699 |
| 1080.4 | 2.55 | 2.26 | 2.65 | 1727 1624 1758 |
| 1095.4 | 2.66 | 2.42 | 2.74 | 1786 1703 1813 |
| 1110.4 | 2.75 | 2.55 | 2.82 | 1843 1773 1865 |
| 1125.4 | 2.84 | 2.66 | 2.90 | 1896 1837 1915 |
| 1140.4 | 2.92 | 2.76 | 2.96 | 1948 1896 1963 |
| 1155.4 | 2.99 | 2.86 | 3.02 | 1998 1952 2009 |
| 1170.4 | 3.06 | 2.94 | 3.08 | 2047 2006 2054 |
| 1185.4 | 3.12 | 3.01 | 3.13 | 2094 2057 2098 |
| 1200.4 | 3.18 | 3.08 | 3.18 | 2141 2106 2141 |
| 1215.4 | 3.23 | 3.14 | 3.23 | 2186 2154 2183 |
| 1230.4 | 3.29 | 3.20 | 3.27 | 2230 2200 2224 |
| 1245.4 | 3.33 | 3.25 | 3.31 | 2274 2246 2265 |
| 1260.4 | 3.38 | 3.30 | 3.34 | 2317 2290 2305 |
| 1275.4 | 3.42 | 3.35 | 3.38 | 2360 2334 2344 |

Where some of the whole tensor's principal values are negative and others positive the crystal is hyperbolic, and guides light on cones. These are the ranges over which the number of negative values stays the same, leaving out those narrower than 3 cm⁻¹:

| From (cm⁻¹) | To (cm⁻¹) | Signs |
| --- | --- | --- |
| 144 | 150 | one principal value negative |
| 154 | 157 | one principal value negative |
| 177 | 184 | one principal value negative |
| 188 | 193 | one principal value negative |
| 209 | 215 | one principal value negative |
| 218 | 223 | one principal value negative |
| 227 | 231 | one principal value negative |
| 260 | 263 | one principal value negative |
| 268 | 272 | one principal value negative |
| 278 | 286 | one principal value negative |
| 289 | 295 | one principal value negative |
| 301 | 305 | one principal value negative |
| 310 | 320 | one principal value negative |
| 324 | 330 | one principal value negative |
| 338 | 342 | two negative |
| 348 | 351 | one principal value negative |
| 356 | 364 | one principal value negative |
| 370 | 373 | one principal value negative |
| 388 | 392 | one principal value negative |
| 396 | 399 | one principal value negative |
| 415 | 422 | one principal value negative |
| 423 | 426 | one principal value negative |
| 428 | 435 | one principal value negative |
| 443 | 446 | two negative |
| 449 | 456 | one principal value negative |
| 487 | 491 | two negative |
| 491 | 498 | one principal value negative |
| 502 | 506 | one principal value negative |
| 514 | 532 | one principal value negative |
| 535 | 544 | one principal value negative |
| 544 | 552 | two negative |
| 552 | 560 | one principal value negative |
| 591 | 594 | one principal value negative |
| 625 | 645 | one principal value negative |
| 656 | 675 | one principal value negative |
| 677 | 697 | one principal value negative |
| 713 | 717 | one principal value negative |
| 727 | 742 | one principal value negative |
| 745 | 751 | one principal value negative |
| 751 | 758 | two negative |
| 759 | 770 | two negative |
| 770 | 794 | one principal value negative |
| 794 | 798 | two negative |
| 799 | 803 | one principal value negative |
| 803 | 818 | two negative |
| 818 | 824 | one principal value negative |
| 826 | 832 | one principal value negative |
| 834 | 844 | one principal value negative |
| 852 | 856 | one principal value negative |
| 857 | 866 | two negative |
| 866 | 875 | one principal value negative |
| 875 | 888 | two negative |
| 888 | 891 | one principal value negative |
| 896 | 901 | all three negative |
| 901 | 919 | two negative |
| 920 | 932 | one principal value negative |
| 933 | 941 | one principal value negative |
| 960 | 963 | one principal value negative |
| 968 | 973 | one principal value negative |
| 1016 | 1024 | one principal value negative |

A flat face binds a surface polariton near where ε rises through −1, and a small sphere resonates where it rises through −2. Taking each axis as if it were isotropic, and leaving out crossings that lie within 1 cm⁻¹ of a mode with strength along that axis:

| Axis | ε = −1 (cm⁻¹) | ε = −2 (cm⁻¹) |
| --- | --- | --- |
| x | 116, 135, 147, 191, 220, 265, 270, 298, 305, 318, 340, 346, 353, 383, 388, 398, 429, 441, 447, 498, 511, 529, 593, 692, 729, 743, 768, 811, 826, 854, 882, 908 | 116, 135, 146, 191, 220, 265, 270, 285, 298, 304, 317, 328, 339, 352, 383, 388, 397, 429, 446, 497, 511, 527, 592, 688, 729, 743, 766, 809, 826, 854, 873, 877, 902 |
| y | 121, 146, 182, 188, 213, 221, 225, 230, 249, 259, 276, 289, 299, 346, 353, 360, 376, 417, 421, 432, 441, 490, 504, 535, 552, 626, 716, 728, 748, 772, 820, 826, 836, 862, 888, 919, 970, 1021 | 121, 146, 182, 213, 221, 225, 229, 249, 259, 276, 289, 298, 344, 353, 360, 417, 421, 431, 441, 450, 490, 504, 535, 551, 626, 716, 728, 748, 770, 819, 826, 835, 862, 887, 911, 969, 1019 |
| z | 130, 147, 156, 162, 171, 179, 184, 201, 213, 308, 335, 340, 371, 390, 406, 410, 425, 441, 445, 455, 480, 553, 640, 658, 678, 736, 756, 774, 815, 829, 837, 853, 858, 879, 882, 900, 939, 961 | 130, 147, 156, 162, 171, 179, 183, 201, 213, 308, 335, 340, 371, 390, 406, 410, 425, 445, 454, 480, 551, 638, 657, 677, 735, 756, 771, 813, 828, 835, 858, 878, 881, 899, 937, 960 |

With a break of under 0.5 cm⁻¹ taken as none, the widest band in which ε is under −1 is 655.9–691.8 cm⁻¹ along x, 891.3–918.9 cm⁻¹ along y and 757.7–773.8 cm⁻¹ along z. Such a band can end within 1 cm⁻¹ of a mode, and so at a crossing that the table leaves out.

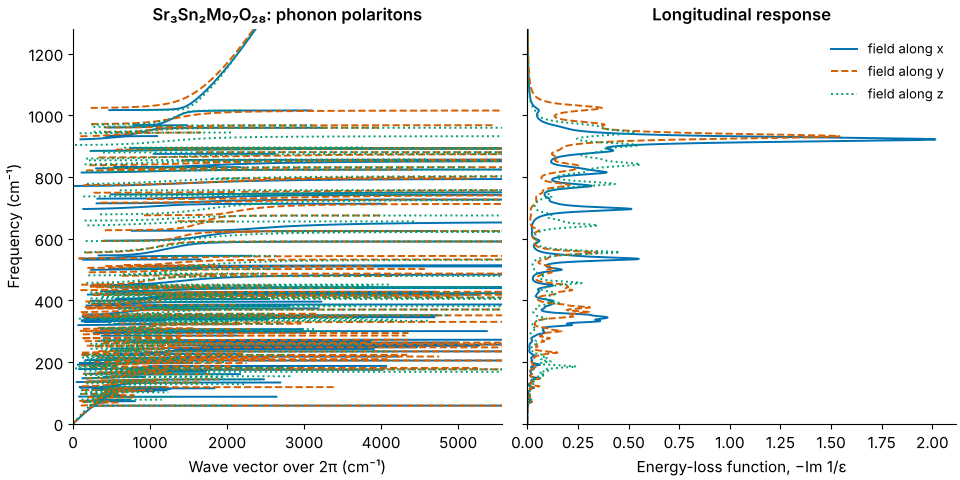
Left: the dispersion of light in ordering F1-2 (P1), without damping, for a field along each Cartesian axis. No wave travels where a curve is missing. Right: the energy-loss function with the assumed widths, which peaks at the longitudinal frequencies.

The widest ranges over which it is hyperbolic without a break, on a grid with steps of 0.21 cm⁻¹, are 759–844, 257–305 and 514–560 cm⁻¹.
